# X-ray absorption at the K edges: KAsPo3, polymorph S1

The nominal charges in KAsPo3 are K +1, As +5 and Po -2.

At a K edge an X-ray lifts a 1s electron into the empty states that have p character at the same atom. The edge's place follows the atom's charge, and its shape the neighbours' arrangement, so it is a fingerprint of the site that needs no long-range order. An electron-loss spectrum at small angles has the same shape.

The hole pulls those states down, so it is put in. For each absorbing site a supercell is converged in r²SCAN at a cutoff of 450 eV, with the atoms held and one electron taken from that atom's 1s shell. With that density held, many more bands are found on a mesh at least as fine, and VASP sums the dipole transitions into the imaginary permittivity ε₂. It prints that multiplied by the factor CH_AMPLIFICATION, and the cross-section is σ = ωε₂V/c, with V the supercell's volume.

A transition's energy is the cost of making the hole, plus the empty level's own energy, which in a metal is counted from the Fermi level. That holds a constant of the absorber's PAW file, so only differences between crystals have meaning. The absorbing atom can have a fuller PAW file than the others, with its hole or without, so one supercell's energy and count of electrons can differ from one absorbing element to the next. The holes are made on sites that are picked to differ in the ground state's core levels and in neighbours, and each stands for the sites that are most like it in both. Quadrupole transitions, spin–orbit coupling, vibrations, multiplets and the hole's lifetime are left out.

Polymorph S1 has the space group P-1 and 10 atoms in its cell. Taken as metals: KAsPo3, K2Po5, As, Po. Po is taken as a metal, but on this k-mesh has 0.42 eV between its filled and empty levels. Its zero, and any shift between it and another phase, is unsure by about that much, which ± leaves out.

For reference, K2Po5, As and Po are relaxed in the same way and put through the same calculation. They made up the lowest mixture of competing phases at 0 K in the learned potential of the structure search. DFT may favour another mixture, so a sample that split could hold other phases, with other spectra.

## KAsPo3, polymorph S1

Within 0.02 Å its space group is P-1, and its cell of 10 atoms has these vectors in Å, which fix x, y and z: a₁ = (6.4600, 0.0013, -0.0572); a₂ = (1.6328, 6.4449, 0.0034); a₃ = (2.0113, 2.6969, 8.9210). Each atom's number in VASP's tables for this cell (a supercell has its own), its site and its fractional coordinates are:

```
  1 K1    0.79549 0.93824 0.73739
  2 K1    0.17741 0.09001 0.22208
  3 As1   0.30374 0.52745 0.45475
  4 As1   0.66924 0.50135 0.50424
  5 Po1   0.29635 0.10478 0.60074
  6 Po1   0.67677 0.92396 0.35839
  7 Po2   0.06152 0.37807 0.84606
  8 Po3   0.42055 0.57259 0.14950
  9 Po3   0.55284 0.45582 0.80930
 10 Po2   0.91125 0.65015 0.11300
```

| Site | Atoms in the cell | Neighbours (within 1.2 times either atom's nearest, as they are or scaled by covalent radii, with no atom but hydrogen between; a cation among anions lists only those) |
| --- | --- | --- |
| K1 | 2 | 8 Po at 3.51–4.21 Å |
| As1 | 2 | 2 Po at 2.71–2.79 Å; 1 Po at 3.65 Å |
| Po1 | 2 | 1 As at 2.71 Å; 2 Po at 3.30–3.32 Å; 3 K at 3.51–3.88 Å |
| Po2 | 2 | 4 Po at 3.27–3.44 Å; 2 K at 3.60 Å; 1 As at 3.65 Å; 1 K at 4.21 Å |
| Po3 | 2 | 1 As at 2.79 Å; 3 Po at 3.27–3.47 Å; 2 K at 3.64–3.72 Å |

Its holes are made in a supercell of 40 atoms, in which a hole's images lie at least 11.5 Å away. It has no gap, so the electron stays in the cell, at the Fermi level.

A hole in K1's 1s shell, on a 3×3×3 mesh. The settings with the hole are below, and then the last cycles without it and with it.

```
ENCUT = 450
LREAL = Auto
NBANDS = 139
ISMEAR = 0
SIGMA = 0.1
NELECT = 243.0
METAGGA = R2SCAN
ICORELEVEL = 2
CLNT = 1
CLN = 1
CLL = 0
CLZ = 1

       N       E                     dE             d eps       ncg     rms          rms(c)
DAV:   7    -0.160780234934E+04   -0.55954E-04   -0.98160E-04  4734   0.666E-02    0.992E-02
DAV:   8    -0.160780237245E+04   -0.23114E-04   -0.29555E-04  3747   0.409E-02
   1 F= -.16078024E+04 E0= -.16077482E+04  d E =-.108374E+00
the core state eigenenergies are
   1-  1s  -3552.5702  2s   -357.0783  2p   -284.0318

       N       E                     dE             d eps       ncg     rms          rms(c)
DAV:  12    -0.162289018915E+04   -0.29517E-03   -0.44933E-03  5829   0.160E-01    0.248E-01
DAV:  13    -0.162289021664E+04   -0.27496E-04   -0.23800E-04  4107   0.373E-02
   1 F= -.16228902E+04 E0= -.16228312E+04  d E =-.118020E+00
```

The transitions use 960 bands on a 4×4×4 mesh, and are amplified 500000 times. These are VASP's rows round the strongest, with the energy in eV on its own scale and ε₂ along xx, yy and zz, cut of the off-diagonal columns, which aren't used:

```
   3532.507038242382      0.194273686943      0.191621463780      0.187703269825
   3532.531521853189      0.187918211814      0.194523175312      0.196871705434
   3532.556005463995      0.202239827927      0.219294435281      0.200096127883
   3532.580489074801      0.226990253867      0.259048037259      0.195937970050
   3532.604972685607      0.257221681876      0.302667492324      0.196861078281
   3532.629456296414      0.285206773160      0.344712069382      0.203342501847
   3532.653939907220      0.298547382442      0.375275659040      0.203472427798
   3532.678423518026      0.291523509131      0.383578263469      0.198651840752
   3532.702907128832      0.266093523683      0.366855524585      0.195345713596
   3532.727390739638      0.233439458099      0.332370504949      0.191963486398
   3532.751874350445      0.205755784732      0.296608507996      0.187284526405
   3532.776357961251      0.183236182794      0.272188253079      0.180620670451
   3532.800841572057      0.165379847422      0.259252664156      0.170357323990
```

In the strongest row the mean of xx, yy and zz is 0.292, so before any further broadening σ = 3532.7 eV × (0.292/500000) × 1487 Å³/(ħc = 1973.3 eV Å) = 0.156 Mb, as 1 Å² is 100 Mb. The table's scale differs from the bands' by a constant, and on theirs that row is at 8.44 eV.

With the PAW file's arbitrary constant, the hole changes the energy by (-1622.831) − (-1607.748) = -15.083 eV, and the lowest empty level is at 3.352 eV, with the Fermi level at 3.490. So on the scale with that constant, which isn't the photon's energy, the transitions begin at -15.222 eV. This site stands for K1.

A hole in As1's 1s shell, on a 3×3×3 mesh. The settings with the hole are below, and then the last cycles without it and with it.

```
ENCUT = 450
LREAL = Auto
NBANDS = 138
ISMEAR = 0
SIGMA = 0.1
METAGGA = R2SCAN
ICORELEVEL = 2
CLNT = 2
CLN = 1
CLL = 0
CLZ = 1
NELECT = 241.0

       N       E                     dE             d eps       ncg     rms          rms(c)
DAV:   7    -0.160530787959E+04   -0.17413E-04   -0.46793E-04  4488   0.438E-02    0.143E-01
DAV:   8    -0.160530790508E+04   -0.25485E-04   -0.58180E-05  2427   0.169E-02
   1 F= -.16053079E+04 E0= -.16052537E+04  d E =-.108361E+00
the core state eigenenergies are
   9-  1s -11782.7735  2s  -1503.3410  2p  -1321.6573  3s   -193.0443  3p   -135.6299
       3d    -40.6054

       N       E                     dE             d eps       ncg     rms          rms(c)
DAV:  12    -0.128671557397E+04   -0.81792E-04   -0.15818E-03  4254   0.931E-02    0.203E-01
DAV:  13    -0.128671556408E+04    0.98827E-05   -0.17524E-04  3876   0.266E-02
   1 F= -.12867156E+04 E0= -.12866586E+04  d E =-.113911E+00
```

The transitions use 960 bands on a 4×4×4 mesh, and are amplified 5e+06 times. These are VASP's rows round the strongest, with the energy in eV on its own scale and ε₂ along xx, yy and zz, cut of the off-diagonal columns, which aren't used:

```
  11721.442788899238      0.025446021311      0.485929494518      0.384299910475
  11721.466878457823      0.020541339945      0.537743154226      0.373492948766
  11721.490968016409      0.016871018944      0.693640985913      0.349104329353
  11721.515057574994      0.017585462986      1.221462094192      0.372494628818
  11721.539147133581      0.026830273590      2.362578305437      0.510543344402
  11721.563236692165      0.042881371708      3.890959870178      0.703080026449
  11721.587326250752      0.057247787098      4.972514055250      0.798262090731
  11721.611415809337      0.063484210712      4.888657276088      0.728028516174
  11721.635505367924      0.067241419022      3.874776855092      0.588097945764
  11721.659594926510      0.083473533274      2.766582236618      0.527074423478
  11721.683684485095      0.122794378002      2.043158381181      0.606556848196
  11721.707774043682      0.183028076720      1.670873670157      0.781185646011
  11721.731863602266      0.252991262929      1.500176420034      0.988067880614
```

In the strongest row the mean of xx, yy and zz is 1.94, so before any further broadening σ = 11721.6 eV × (1.94/5e+06) × 1487 Å³/(ħc = 1973.3 eV Å) = 0.343 Mb, as 1 Å² is 100 Mb. The table's scale differs from the bands' by a constant, and on theirs that row is at 3.50 eV.

With the PAW file's arbitrary constant, the hole changes the energy by (-1286.659) − (-1605.254) = 318.595 eV, and the lowest empty level is at 3.183 eV, with the Fermi level at 3.310. So on the scale with that constant, which isn't the photon's energy, the transitions begin at 318.468 eV. This site stands for As1.

## K2Po5, a competing phase

Within 0.02 Å its space group is Cmcm, and its cell of 14 atoms has these vectors in Å, which fix x, y and z: a₁ = (6.1818, -4.5459, 0.0100); a₂ = (6.1818, 4.5459, 0.0100); a₃ = (-0.0044, 0.0000, 10.0650). Each atom's number in VASP's tables for this cell (a supercell has its own), its site and its fractional coordinates are:

```
  1 K1    0.55554 0.55554 0.24997
  2 K1    0.44565 0.44565 0.75032
  3 K2    0.18637 0.18638 0.25018
  4 K2    0.81480 0.81480 0.74941
  5 Po1   0.86494 0.37642 0.96319
  6 Po1   0.62431 0.13643 0.03664
  7 Po1   0.86450 0.37728 0.53654
  8 Po1   0.62380 0.13661 0.46316
  9 Po1   0.13643 0.62431 0.03664
 10 Po1   0.37642 0.86494 0.96319
 11 Po1   0.13661 0.62380 0.46316
 12 Po1   0.37728 0.86450 0.53654
 13 Po2   0.87562 0.87562 0.25013
 14 Po2   0.12542 0.12542 0.74963
```

| Site | Atoms in the cell | Neighbours (within 1.2 times either atom's nearest, as they are or scaled by covalent radii, with no atom but hydrogen between; a cation among anions lists only those) |
| --- | --- | --- |
| K1 | 2 | 9 Po at 3.73–3.96 Å |
| K2 | 2 | 9 Po at 3.79–3.91 Å |
| Po1 | 8 | 3 Po at 3.06–3.30 Å; 4 K at 3.73–3.91 Å |
| Po2 | 2 | 4 Po at 3.17 Å; 2 K at 3.84–3.96 Å |

Its holes are made in a supercell of 42 atoms, in which a hole's images lie at least 12.4 Å away. It has no gap, so the electron stays in the cell, at the Fermi level.

A hole in K1's 1s shell, on a 3×3×3 mesh. The settings with the hole are below, and then the last cycles without it and with it.

```
ENCUT = 450
LREAL = Auto
NBANDS = 152
ISMEAR = 0
SIGMA = 0.1
NELECT = 267.0
METAGGA = R2SCAN
ICORELEVEL = 2
CLNT = 1
CLN = 1
CLL = 0
CLZ = 1

       N       E                     dE             d eps       ncg     rms          rms(c)
DAV:   6    -0.188079375335E+04   -0.23732E-03   -0.18608E-03  5740   0.106E-01    0.382E-01
DAV:   7    -0.188079373814E+04    0.15214E-04   -0.20055E-04  4145   0.418E-02
   1 F= -.18807937E+04 E0= -.18807603E+04  d E =-.669250E-01
the core state eigenenergies are
   1-  1s  -3553.2164  2s   -357.7134  2p   -284.6681

       N       E                     dE             d eps       ncg     rms          rms(c)
DAV:  13    -0.189575831827E+04   -0.46755E-04   -0.16029E-04  3960   0.306E-02    0.257E-01
DAV:  14    -0.189575828511E+04    0.33160E-04   -0.20321E-04  4380   0.468E-02
   1 F= -.18957583E+04 E0= -.18957226E+04  d E =-.712989E-01
```

The transitions use 1140 bands on a 4×4×3 mesh, and are amplified 500000 times. These are VASP's rows round the strongest, with the energy in eV on its own scale and ε₂ along xx, yy and zz, cut of the off-diagonal columns, which aren't used:

```
   3533.114378253359      0.078775264792      0.119966729791      0.290620409171
   3533.138959815235      0.093088762300      0.132893666857      0.305066479569
   3533.163541377111      0.105786762722      0.138179729247      0.316989898858
   3533.188122938987      0.111577306792      0.140808589857      0.328482960512
   3533.212704500864      0.113558868898      0.146051059119      0.348873220605
   3533.237286062740      0.114809624282      0.153343587233      0.382114678147
   3533.261867624617      0.113079367182      0.155746741985      0.413794575612
   3533.286449186493      0.106637462371      0.148708216453      0.419348751338
   3533.311030748369      0.097527133561      0.137425972507      0.388213830366
   3533.335612310245      0.088476089645      0.132938612615      0.341032897866
   3533.360193872122      0.079916861062      0.136264469101      0.304056916673
   3533.384775433998      0.071087499513      0.138313273744      0.285242344483
   3533.409356995874      0.063870427353      0.136405203752      0.283225106138
```

In the strongest row the mean of xx, yy and zz is 0.228, so before any further broadening σ = 3533.3 eV × (0.228/500000) × 1697 Å³/(ħc = 1973.3 eV Å) = 0.138 Mb, as 1 Å² is 100 Mb. The table's scale differs from the bands' by a constant, and on theirs that row is at 9.05 eV.

With the PAW file's arbitrary constant, the hole changes the energy by (-1895.723) − (-1880.760) = -14.962 eV, and the lowest empty level is at 2.959 eV, with the Fermi level at 2.914. So on the scale with that constant, which isn't the photon's energy, the transitions begin at -14.917 eV. This site stands for K1.

A hole in K2's 1s shell, on a 3×3×3 mesh. The settings with the hole are below, and then the last cycles without it and with it.

```
ENCUT = 450
LREAL = Auto
NBANDS = 152
ISMEAR = 0
SIGMA = 0.1
NELECT = 267.0
METAGGA = R2SCAN
ICORELEVEL = 2
CLNT = 1
CLN = 1
CLL = 0
CLZ = 1

       N       E                     dE             d eps       ncg     rms          rms(c)
DAV:   6    -0.188078989505E+04   -0.19765E-03   -0.12583E-03  5820   0.860E-02    0.346E-01
DAV:   7    -0.188078993187E+04   -0.36813E-04   -0.22817E-04  4270   0.505E-02
   1 F= -.18807899E+04 E0= -.18807565E+04  d E =-.669180E-01
the core state eigenenergies are
   1-  1s  -3553.1221  2s   -357.6213  2p   -284.5758

       N       E                     dE             d eps       ncg     rms          rms(c)
DAV:  13    -0.189578003604E+04   -0.84843E-04   -0.22225E-04  4265   0.360E-02    0.271E-01
DAV:  14    -0.189578000927E+04    0.26772E-04   -0.19746E-04  3930   0.424E-02
   1 F= -.18957800E+04 E0= -.18957433E+04  d E =-.733818E-01
```

The transitions use 1140 bands on a 4×4×3 mesh, and are amplified 500000 times. These are VASP's rows round the strongest, with the energy in eV on its own scale and ε₂ along xx, yy and zz, cut of the off-diagonal columns, which aren't used:

```
   3530.867831374850      0.137278911585      0.144773778655      0.217595345208
   3530.892415643722      0.192808324225      0.165306638210      0.259010961331
   3530.916999912593      0.265210041930      0.197919449686      0.248236895900
   3530.941584181465      0.330785236719      0.237730272913      0.214523540369
   3530.966168450337      0.369420268923      0.276907119701      0.187418426742
   3530.990752719209      0.377778423505      0.323099114716      0.172083183583
   3531.015336988081      0.367247806846      0.358616547538      0.164637624086
   3531.039921256952      0.347820256593      0.335728456734      0.166891735417
   3531.064505525824      0.327958649202      0.268307587031      0.186446494797
   3531.089089794696      0.318086460043      0.211349046799      0.204229777232
   3531.113674063568      0.324808820583      0.178599992464      0.190006771398
   3531.138258332439      0.345037659910      0.181265867518      0.155551090256
   3531.162842601311      0.354825246432      0.240863313028      0.126605997952
```

In the strongest row the mean of xx, yy and zz is 0.297, so before any further broadening σ = 3531.0 eV × (0.297/500000) × 1697 Å³/(ħc = 1973.3 eV Å) = 0.18 Mb, as 1 Å² is 100 Mb. The table's scale differs from the bands' by a constant, and on theirs that row is at 6.80 eV.

With the PAW file's arbitrary constant, the hole changes the energy by (-1895.743) − (-1880.756) = -14.987 eV, and the lowest empty level is at 2.949 eV, with the Fermi level at 2.895. So on the scale with that constant, which isn't the photon's energy, the transitions begin at -14.933 eV. This site stands for K2.

## As, a competing phase

Within 0.02 Å its space group is C2/m, and its cell of 2 atoms has these vectors in Å, which fix x, y and z: a₁ = (3.2683, -1.8763, 0.0011); a₂ = (3.2683, 1.8763, 0.0011); a₃ = (1.0708, 1.8763, 3.5552). Each atom's number in VASP's tables for this cell (a supercell has its own), its site and its fractional coordinates are:

```
  1 As1   0.77352 0.95206 0.82145
  2 As1   0.22648 0.04794 0.17855
```

| Site | Atoms in the cell | Neighbours (within 1.2 times either atom's nearest, as they are or scaled by covalent radii, with no atom but hydrogen between; a cation among anions lists only those) |
| --- | --- | --- |
| As1 | 2 | 3 As at 2.51–2.52 Å |

Its holes are made in a supercell of 28 atoms, in which a hole's images lie at least 9.1 Å away. It has no gap, so the electron stays in the cell, at the Fermi level.

A hole in As1's 1s shell, on a 4×4×4 mesh. The settings with the hole are below, and then the last cycles without it and with it.

```
ENCUT = 450
LREAL = Auto
NBANDS = 83
ISMEAR = 0
SIGMA = 0.1
METAGGA = R2SCAN
ICORELEVEL = 2
CLNT = 1
CLN = 1
CLL = 0
CLZ = 1
NELECT = 141.0

       N       E                     dE             d eps       ncg     rms          rms(c)
DAV:   5    -0.411312643645E+03    0.29130E-04   -0.76293E-05  4768   0.272E-02    0.260E-02
DAV:   6    -0.411312641999E+03    0.16462E-05   -0.54819E-05  4272   0.229E-02
   1 F= -.41131264E+03 E0= -.41130204E+03  d E =-.211960E-01
the core state eigenenergies are
   1-  1s -11780.7579  2s  -1501.3336  2p  -1319.6482  3s   -191.0671  3p   -133.6537
       3d    -38.6323

       N       E                     dE             d eps       ncg     rms          rms(c)
DAV:  11    -0.926300995141E+02    0.88740E-04   -0.15326E-04  6968   0.435E-02    0.269E-02
DAV:  12    -0.926301009248E+02   -0.14107E-05   -0.17233E-04  7160   0.302E-02
   1 F= -.92630101E+02 E0= -.92618649E+02  d E =-.229046E-01
```

The transitions use 420 bands on a 5×5×5 mesh, and are amplified 5e+06 times. These are VASP's rows round the strongest, with the energy in eV on its own scale and ε₂ along xx, yy and zz, cut of the off-diagonal columns, which aren't used:

```
  11723.807743910893      1.796571350004      1.639264538760      1.636891668346
  11723.831850816096      1.873271204333      1.765684813504      1.569319086553
  11723.855957721298      1.856089855543      1.865818137341      1.293367074898
  11723.880064626499      1.918291621438      1.993955318438      1.021794425626
  11723.904171531702      2.163482622455      2.160207775157      0.915795892352
  11723.928278436904      2.478629421924      2.414262748228      1.003473764598
  11723.952385342107      2.631067035510      2.666786911244      1.227535471591
  11723.976492247308      2.452586020846      2.563475265476      1.393004711552
  11724.000599152510      2.022720976862      2.011144273698      1.350857145955
  11724.024706057713      1.707486137496      1.523663291221      1.215329307128
  11724.048812962916      1.759207267718      1.591932038202      1.175373986207
  11724.072919868117      1.997400544400      2.056156515715      1.223012081441
  11724.097026773319      2.116301496542      2.382714311492      1.217158145510
```

In the strongest row the mean of xx, yy and zz is 2.18, so before any further broadening σ = 11724.0 eV × (2.18/5e+06) × 610 Å³/(ħc = 1973.3 eV Å) = 0.158 Mb, as 1 Å² is 100 Mb. The table's scale differs from the bands' by a constant, and on theirs that row is at 5.86 eV.

With the PAW file's arbitrary constant, the hole changes the energy by (-92.619) − (-411.302) = 318.683 eV, and the lowest empty level is at 5.552 eV, with the Fermi level at 5.508. So on the scale with that constant, which isn't the photon's energy, the transitions begin at 318.727 eV. This site stands for As1.

## Po, a competing phase

Within 0.02 Å its space group is P3221, and its cell of 3 atoms has these vectors in Å, which fix x, y and z: a₁ = (3.9586, -2.2830, 0.0074); a₂ = (3.9586, 2.2830, 0.0074); a₃ = (-0.0064, 0.0000, 6.2447). Each atom's number in VASP's tables for this cell (a supercell has its own), its site and its fractional coordinates are:

```
  1 Po1   0.00003 0.71466 0.66682
  2 Po1   0.28534 0.99997 0.33318
  3 Po1   0.71469 0.28531 0.00000
```

| Site | Atoms in the cell | Neighbours (within 1.2 times either atom's nearest, as they are or scaled by covalent radii, with no atom but hydrogen between; a cation among anions lists only those) |
| --- | --- | --- |
| Po1 | 3 | 2 Po at 3.07 Å; 4 Po at 3.53 Å |

Its holes are made in a supercell of 36 atoms, in which a hole's images lie at least 11.1 Å away. It is taken as a metal, so the electron stays in the cell.

## The spectra

Each is the mean over directions and sites, broadened by a Gaussian of 0.7 eV and a Lorentzian of 0.4 eV. Energies are counted from where the reference's curve first reaches half its greatest height. Two crystals' maxima need not be the same features. So the reference's whole curve is moved, in steps of 0.01 eV up to 4 either way, and scaled, until it fits the other best by least squares, leaving out the last 4 eV. The misfit is the root mean square of what is left, as a share of the curve's own, and the shift is given only where that is under 15%. Transitions are kept up to 20 eV above the lowest empty level, or until bands run out, so an edge with weak low states ends soon after its main peak. A charged cell's images would raise a tightly bound final state by their energy and lower a free one by as much, so they aren't corrected for. The error bar is the largest of the difference between two crystals' image energies, the fit's own uncertainty, taken as half the range of shifts whose misfit is within a tenth of the best, and the spectra's step of 0.05 eV. Po's edge in KAsPo3 wasn't calculated.

### K

The curves' zero, the half height of K2Po5's, lies at -11.55 eV on the scale with the file's constant. The cross-sections are in Mb per atom.

| Energy (eV) | KAsPo3 (S1) | K2Po5 |
| --- | --- | --- |
| -6.65 | 0 | 0 |
| -6.40 | 0.00011 | 0.0000976 |
| -6.15 | 0.000132 | 0.000118 |
| -5.90 | 0.000157 | 0.000148 |
| -5.65 | 0.000203 | 0.000192 |
| -5.40 | 0.000272 | 0.000267 |
| -5.15 | 0.000363 | 0.000362 |
| -4.90 | 0.000472 | 0.000472 |
| -4.65 | 0.00063 | 0.000599 |
| -4.40 | 0.000874 | 0.000767 |
| -4.15 | 0.00124 | 0.00101 |
| -3.90 | 0.0018 | 0.00141 |
| -3.65 | 0.00261 | 0.00204 |
| -3.40 | 0.00394 | 0.00301 |
| -3.15 | 0.00614 | 0.00464 |
| -2.90 | 0.00904 | 0.00721 |
| -2.65 | 0.0115 | 0.0103 |
| -2.40 | 0.0126 | 0.0128 |
| -2.15 | 0.0128 | 0.014 |
| -1.90 | 0.0128 | 0.014 |
| -1.65 | 0.013 | 0.0134 |
| -1.40 | 0.0135 | 0.0131 |
| -1.15 | 0.0146 | 0.0136 |
| -0.90 | 0.0163 | 0.0155 |
| -0.65 | 0.019 | 0.0192 |
| -0.40 | 0.0235 | 0.0259 |
| -0.15 | 0.032 | 0.037 |
| +0.10 | 0.0456 | 0.0528 |
| +0.35 | 0.0612 | 0.0706 |
| +0.60 | 0.0742 | 0.0839 |
| +0.85 | 0.0843 | 0.0886 |
| +1.10 | 0.093 | 0.0863 |
| +1.35 | 0.0992 | 0.082 |
| +1.60 | 0.101 | 0.0792 |
| +1.85 | 0.099 | 0.0787 |
| +2.10 | 0.0956 | 0.0799 |
| +2.35 | 0.0911 | 0.0811 |
| +2.60 | 0.0862 | 0.0812 |
| +2.85 | 0.0821 | 0.0796 |
| +3.10 | 0.0794 | 0.0779 |
| +3.35 | 0.0772 | 0.0784 |
| +3.60 | 0.0747 | 0.0814 |
| +3.85 | 0.0719 | 0.0841 |
| +4.10 | 0.0691 | 0.0839 |
| +4.35 | 0.0659 | 0.0806 |
| +4.60 | 0.0625 | 0.0762 |
| +4.85 | 0.059 | 0.0728 |
| +5.10 | 0.0559 | 0.0705 |
| +5.35 | 0.0535 | 0.0671 |
| +5.60 | 0.0521 | 0.0614 |
| +5.85 | 0.051 | 0.0548 |
| +6.10 | 0.05 | 0.0495 |
| +6.35 | 0.0497 | 0.0468 |
| +6.60 | 0.0506 | 0.046 |
| +6.85 | 0.0519 | 0.0456 |
| +7.10 | 0.0529 | 0.045 |
| +7.35 | 0.0531 | 0.0448 |
| +7.60 | 0.053 | 0.0451 |
| +7.85 | 0.053 | 0.0458 |
| +8.10 | 0.0536 | 0.0467 |
| +8.35 | 0.0547 | 0.0472 |
| +8.60 | 0.0559 | 0.0467 |
| +8.85 | 0.0567 | 0.0455 |
| +9.10 | 0.0571 | 0.0442 |
| +9.35 | 0.057 | 0.0432 |
| +9.60 | 0.056 | 0.0423 |
| +9.85 | 0.0547 | 0.0415 |
| +10.10 | 0.0536 | 0.0409 |
| +10.35 | 0.0531 | 0.0409 |
| +10.60 | 0.053 | 0.0417 |
| +10.85 | 0.0528 | 0.0431 |
| +11.10 | 0.0526 | 0.0449 |
| +11.35 | 0.0525 | 0.047 |
| +11.60 | 0.0523 | 0.0495 |
| +11.85 | 0.0518 | 0.0527 |
| +12.10 | 0.0513 | 0.0568 |
| +12.35 | 0.0511 | 0.0611 |
| +12.60 | 0.0512 | 0.0645 |
| +12.85 | 0.0517 | 0.0665 |
| +13.10 | 0.0524 | 0.067 |
| +13.35 | 0.0539 | 0.067 |
| +13.60 | 0.0562 | 0.0677 |
| +13.85 | 0.0589 | 0.0697 |
| +14.10 | 0.0614 | 0.0725 |
| +14.35 | 0.0636 | 0.0747 |
| +14.60 | 0.0659 | 0.0754 |
| +14.85 | 0.0681 | 0.075 |
| +15.10 | 0.0695 | 0.0747 |
| +15.35 |  | 0.0753 |

### As

The curves' zero, the half height of As's, lies at 318.61 eV on the scale with the file's constant. The cross-sections are in Mb per atom.

| Energy (eV) | KAsPo3 (S1) | As |
| --- | --- | --- |
| -3.15 | 0.00107 | 0.000892 |
| -2.90 | 0.00124 | 0.00104 |
| -2.65 | 0.00146 | 0.00122 |
| -2.40 | 0.00172 | 0.00144 |
| -2.15 | 0.00207 | 0.00173 |
| -1.90 | 0.00255 | 0.0021 |
| -1.65 | 0.00323 | 0.00261 |
| -1.40 | 0.00426 | 0.00335 |
| -1.15 | 0.00598 | 0.00452 |
| -0.90 | 0.00932 | 0.00665 |
| -0.65 | 0.0167 | 0.0111 |
| -0.40 | 0.0328 | 0.0206 |
| -0.15 | 0.0608 | 0.0378 |
| +0.10 | 0.0927 | 0.0612 |
| +0.35 | 0.11 | 0.083 |
| +0.60 | 0.108 | 0.095 |
| +0.85 | 0.0996 | 0.0952 |
| +1.10 | 0.0933 | 0.0878 |
| +1.35 | 0.0822 | 0.0784 |
| +1.60 | 0.0638 | 0.0699 |
| +1.85 | 0.0464 | 0.0626 |
| +2.10 | 0.0364 | 0.0562 |
| +2.35 | 0.0322 | 0.0506 |
| +2.60 | 0.029 | 0.0462 |
| +2.85 | 0.0243 | 0.0431 |
| +3.10 | 0.019 | 0.0407 |
| +3.35 | 0.0148 | 0.0385 |
| +3.60 | 0.0124 | 0.0364 |
| +3.85 | 0.0121 | 0.0342 |
| +4.10 | 0.0134 | 0.0319 |
| +4.35 | 0.0152 | 0.0297 |
| +4.60 | 0.0168 | 0.0278 |
| +4.85 | 0.0181 | 0.0265 |
| +5.10 | 0.0195 | 0.0261 |
| +5.35 | 0.0207 | 0.0269 |
| +5.60 | 0.0219 | 0.0282 |
| +5.85 | 0.023 | 0.0289 |
| +6.10 | 0.0241 | 0.0282 |
| +6.35 | 0.0246 | 0.0259 |
| +6.60 | 0.0247 | 0.0224 |
| +6.85 | 0.0244 | 0.0182 |
| +7.10 | 0.0237 | 0.0146 |
| +7.35 | 0.0229 | 0.0123 |
| +7.60 | 0.0223 | 0.0112 |
| +7.85 | 0.0222 | 0.0107 |
| +8.10 | 0.0224 | 0.0106 |
| +8.35 | 0.0224 | 0.0108 |
| +8.60 | 0.0222 | 0.011 |
| +8.85 | 0.0219 | 0.0111 |
| +9.10 | 0.0219 | 0.0115 |
| +9.35 | 0.0224 | 0.0125 |
| +9.60 | 0.0229 | 0.0139 |
| +9.85 | 0.0233 | 0.0153 |
| +10.10 | 0.0233 | 0.0168 |
| +10.35 | 0.0232 | 0.0183 |
| +10.60 | 0.023 | 0.02 |
| +10.85 | 0.0229 | 0.0219 |
| +11.10 | 0.0225 | 0.0238 |
| +11.35 | 0.0219 | 0.0254 |
| +11.60 | 0.0212 | 0.0267 |
| +11.85 | 0.0207 | 0.0275 |
| +12.10 | 0.0205 | 0.0278 |
| +12.35 | 0.0205 | 0.0277 |
| +12.60 | 0.0205 | 0.0273 |
| +12.85 | 0.0203 | 0.0268 |
| +13.10 | 0.0201 | 0.0263 |
| +13.35 | 0.0198 | 0.0259 |
| +13.60 | 0.0192 | 0.0254 |
| +13.85 | 0.0189 | 0.0243 |
| +14.10 | 0.0187 | 0.0227 |
| +14.35 | 0.0189 | 0.0212 |
| +14.60 | 0.0192 | 0.0203 |
| +14.85 | 0.0196 | 0.0203 |
| +15.10 | 0.02 | 0.0205 |
| +15.35 | 0.0204 | 0.0206 |
| +15.60 | 0.021 | 0.0206 |
| +15.85 | 0.0218 | 0.0208 |
| +16.10 | 0.0224 | 0.0212 |
| +16.35 | 0.0227 | 0.0215 |
| +16.60 | 0.0228 | 0.0219 |
| +16.85 | 0.0229 | 0.0229 |
| +17.10 | 0.0231 | 0.0242 |
| +17.35 | 0.0234 | 0.0254 |
| +17.60 | 0.0234 | 0.0262 |
| +17.85 | 0.0233 | 0.0263 |
| +18.10 | 0.0232 | 0.0259 |
| +18.35 | 0.0231 | 0.025 |
| +18.60 | 0.0229 | 0.0238 |
| +18.85 |  | 0.0224 |

| Element | Phase | Reference | Up to five most prominent maxima, in eV (height in Mb) | Misfit to the reference (%) | Shift that aligns them (eV) |
| --- | --- | --- | --- | --- | --- |
| K | KAsPo3 (S1) | K2Po5 | +1.5 (0.101), +9.2 (0.0571) | 15.8 | shapes differ |
| K | K2Po5 | K2Po5 | +0.8 (0.0886), +2.5 (0.0814), +3.9 (0.0844) | the reference |  |
| As | KAsPo3 (S1) | As | +0.4 (0.111), +6.6 (0.0247) | 26.0 | shapes differ |
| As | As | As | +0.7 (0.0964), +12.1 (0.0278), +17.8 (0.0263) | the reference |  |

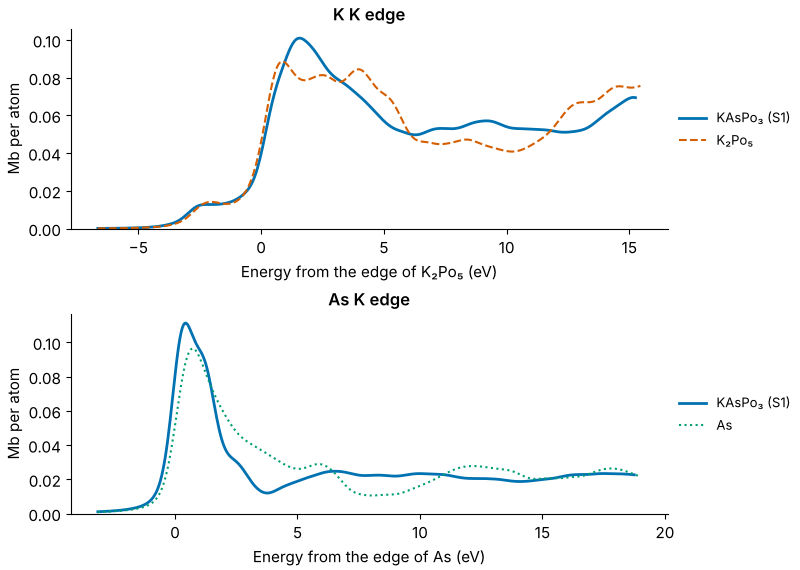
The K edges of a powder of KAsPo3 (S1) and of its competing phases, with a whole core hole, in r²SCAN. Lines are broadened by a Gaussian of 0.7 eV and a Lorentzian of 0.4 eV. The hole's lifetime isn't included, and would blur a heavy element's edge much more.

## Wall times

Each is the whole time from the start to the converged result. Like runs can differ several times over from one machine to another.

```
VASP, r²SCAN, ground state, a hole in K1's 1s and its K edge, KAsPo3 (S1), 40 atoms, 450 eV, 3×3×3 k-points, then 960 bands on 4×4×4: 27.3 min on 60 virtual CPU cores (AMD EPYC)
VASP, r²SCAN, ground state, a hole in As1's 1s and its K edge, KAsPo3 (S1), 40 atoms, 450 eV, 3×3×3 k-points, then 960 bands on 4×4×4: 22.2 min on 60 virtual CPU cores (AMD EPYC)
VASP, r²SCAN, ground state, a hole in K1's 1s and its K edge, K2Po5, 42 atoms, 450 eV, 3×3×3 k-points, then 1140 bands on 4×4×3: 28.0 min on 60 virtual CPU cores (AMD EPYC)
VASP, r²SCAN, ground state, a hole in K2's 1s and its K edge, K2Po5, 42 atoms, 450 eV, 3×3×3 k-points, then 1140 bands on 4×4×3: 22.8 min on 60 virtual CPU cores (AMD EPYC)
VASP, r²SCAN, ground state, a hole in As1's 1s and its K edge, As, 28 atoms, 450 eV, 4×4×4 k-points, then 420 bands on 5×5×5: 6.6 min on 60 virtual CPU cores (AMD EPYC)
```
